# Polymorphs under pressure: DyZnBi2Cl11, polymorph F3

DFT here is VASP in r²SCAN+rVV10.

The nominal charges in DyZnBi2Cl11 are Dy +3, Zn +2, Bi +3 and Cl -1.

## The polymorphs of DyZnBi2Cl11 under pressure

Pressure favours the denser polymorph, since its free energy rises at a rate equal to its volume. All are counted from F3, which has the lowest free energy at 300 K among those calculated in DFT, though it need not have the lowest static energy. To first order, one that lies ΔF above it and differs in volume by ΔV overtakes it at P = −ΔF/ΔV, where one GPa times one Å³ is 6.2415 meV. The static energy ΔE gives a second estimate, without vibrations or the orderings' entropy.

No new runs are needed for this. A static energy is that of the polymorph's lowest state, as it was relaxed for the ranking in r²SCAN+rVV10, with the 4f shell of Dy in the core, with no spin–orbit coupling, and a volume is the mean over its states by their shares at 300 K. The free energies are those of the polymorphs' ranking, which adds the learned potential's harmonic vibrations and the orderings' entropy to DFT's energies. A relaxation settles a volume only roughly, so a ΔV within a chosen 0.5%, here 0.131 Å³/atom, is taken to leave the crossing unresolved.

| polymorph | volume (Å³/atom) | ΔV (Å³/atom) | ΔF at 300 K (meV/atom) | static ΔE (meV/atom) | crossing at 300 K (GPa) | static crossing (GPa) |
| --- | --- | --- | --- | --- | --- | --- |
| F3 | 26.274 | 0.000 | 0.00 | 0.00 | — | — |
| F2 | 26.163 | -0.111 | +0.72 | +0.52 | unresolved | unresolved |
| F1 | 26.065 | -0.209 | +0.73 | -1.56 | 0.56 | already lower |
| S70 | 25.842 | -0.432 | +1.56 | -1.04 | 0.58 | already lower |
| S81 | 26.062 | -0.212 | +3.05 | +0.17 | 2.31 | 0.13 |
| S83 | 26.078 | -0.196 | +3.15 | +0.09 | 2.57 | 0.07 |
| S94 | 26.055 | -0.219 | +3.36 | +0.38 | 2.46 | 0.28 |
| S82 | 26.207 | -0.067 | +3.80 | +1.90 | unresolved | unresolved |
| S774 | 27.323 | +1.049 | +5.87 | +10.59 | none | none |
| S735 | 27.208 | +0.934 | +6.38 | +9.84 | none | none |
| S872 | 27.295 | +1.021 | +7.39 | +11.59 | none | none |
| S377 | 26.863 | +0.589 | +7.87 | +10.26 | none | none |
| S587 | 27.308 | +1.034 | +10.43 | +12.20 | none | none |

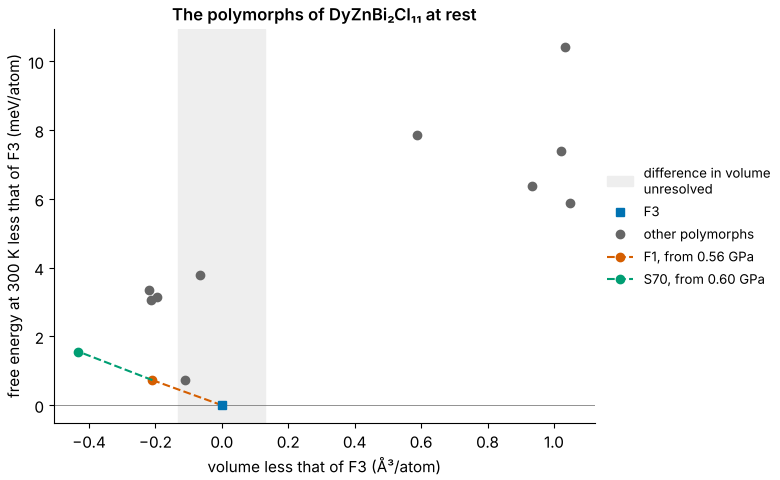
Each polymorph's free energy at 300 K against its static volume, both counted from those of F3. Pressure favours the points to the left. A dashed line leads to each polymorph that takes over, and its steepness is proportional to the pressure at which it does.

First order neglects that two polymorphs may compress differently, so it holds only at a pressure that is small beside the bulk modulus. That of F3's main ordering is 15.0 GPa, and the order is followed to a fifth of it, 3.0 GPa. At 300 K, F1 takes over from F3 at 0.73/(0.209 × 6.2415) = 0.56 GPa. Moving their difference in volume by 0.131 either way makes that 0.34 to 1.50 GPa, and each meV per atom of error in their free energies moves it by 0.77 GPa. At 300 K, S70 takes over from F1 at 0.83/(0.223 × 6.2415) = 0.60 GPa. Moving their difference in volume by 0.131 either way makes that 0.38 to 1.45 GPa, and each meV per atom of error in their free energies moves it by 0.72 GPa. Allowing for a volume that is up to 0.131 Å³/atom smaller than calculated, F2 might overtake F3 below 0.56 GPa. Allowing for a volume that is up to 0.131 Å³/atom smaller than calculated, F2 might overtake F1 below 0.60 GPa.

### How far to trust it

The thermal terms are the learned potential's and harmonic, which is poor for a polymorph with soft modes, and nothing here measures their error. The volumes are static ones at rest, so thermal expansion is left out. Only polymorphs that were calculated in DFT are compared, so a denser one that is high at rest would be missed, and so would decomposition into other compounds.

## Warnings and later runs

These are from the report's output for this calculation, and apply here too.

warning: The crossing of S70 and F1 without vibrations pairs their lowest states' energies with their mean volumes at 300 K. Those states' own volumes are 25.842 and 25.995 Å³/atom, which put it at 0.54 GPa.
